# The orderings of Cs3MgZnNiF9 on framework F3

The nominal charges in Cs3MgZnNiF9 are Cs +1, Mg +2, Zn +2, Ni +2 and F -1. This lists ways in which its elements can be arranged on one framework, each relaxed, atoms and cell together. These energies come from a learned interatomic potential, not from DFT, and are for static structures at zero pressure.

Framework F3 was taken from state S910. In its cell of 60 atoms, Mg, Ni and Zn share sites, which gives 34650 arrangements. With the shared sites taken as alike it has space group P63/mmc, and 16 symmetry operations map the cell on itself. 1505 distinct ones were relaxed. A lattice cluster expansion proposed most of them, by importance sampling, but every energy is the potential's own.

The mean cell, in Å and degrees: a 6.007, b 10.405, c 15.648, α 109.4, β 101.1, γ 90.0
Its other atoms, in fractional coordinates:
Cs 0.875 0.875 0.750
Cs 0.625 0.625 0.250
Cs 0.549 0.215 0.097
Cs 0.451 0.785 0.903
Cs 0.298 0.632 0.597
Cs 0.702 0.368 0.403
Cs 0.375 0.375 0.749
Cs 0.125 0.125 0.251
Cs 0.049 0.715 0.097
Cs 0.951 0.284 0.903
Cs 0.798 0.132 0.597
Cs 0.202 0.868 0.403
F 0.539 0.873 0.579
F 0.039 0.205 0.079
F 0.086 0.612 0.750
F 0.913 0.388 0.250
F 0.125 0.600 0.250
F 0.663 0.612 0.750
F 0.039 0.873 0.579
F 0.461 0.628 0.422
F 0.290 0.456 0.079
F 0.210 0.044 0.922
F 0.711 0.877 0.421
F 0.712 0.044 0.922
F 0.960 0.794 0.921
F 0.789 0.622 0.579
F 0.961 0.628 0.422
F 0.788 0.456 0.079
F 0.375 0.900 0.750
F 0.337 0.388 0.250
F 0.039 0.373 0.578
F 0.539 0.706 0.078
F 0.587 0.113 0.750
F 0.413 0.887 0.250
F 0.625 0.099 0.250
F 0.163 0.112 0.750
F 0.539 0.373 0.578
F 0.961 0.127 0.422
F 0.790 0.956 0.079
F 0.710 0.544 0.921
F 0.211 0.377 0.422
F 0.211 0.544 0.921
F 0.461 0.295 0.922
F 0.289 0.123 0.579
F 0.461 0.127 0.421
F 0.289 0.956 0.079
F 0.875 0.401 0.750
F 0.837 0.887 0.250
The shared sites:
1 0.827 0.493 0.653
2 0.174 0.507 0.348
3 0.750 0.750 0.500
4 0.250 0.250 0.500
5 0.924 0.590 0.848
6 0.076 0.410 0.152
7 0.424 0.091 0.848
8 0.576 0.909 0.152
9 0.500 0.500 0.000
10 0.326 0.993 0.653
11 0.674 0.007 0.347
12 0.000 0.999 0.000

Each line gives the elements on the shared sites in that order, the space group before relaxing if it isn't P1, the number of arrangements that symmetry makes the same as this one, the relaxed volume in Å³/atom, and the energy in meV per atom above the lowest state of Cs3MgZnNiF9 that the search found. These are the 100 lowest of the 1505, in no order.

Zn Ni Zn Mg Ni Ni Zn Mg Zn Ni Mg Mg, Imm2, ×4, 15.06, +11.4
Mg Zn Mg Mg Ni Ni Ni Mg Zn Zn Ni Zn, Cm, ×8, 15.06, +11.5
Zn Ni Mg Zn Ni Ni Mg Zn Zn Mg Ni Mg, Cm, ×8, 15.06, +11.5
Mg Ni Mg Zn Zn Ni Ni Zn Mg Zn Ni Mg, Cm, ×8, 15.05, +11.6
Zn Mg Mg Mg Ni Mg Ni Ni Zn Ni Zn Zn, Cm, ×8, 15.06, +11.5
Zn Ni Zn Mg Ni Zn Ni Mg Mg Zn Ni Mg, Cm, ×8, 15.05, +11.6
Ni Zn Mg Mg Ni Ni Zn Zn Mg Ni Zn Mg, Cm, ×8, 15.04, +11.6
Ni Zn Mg Zn Zn Mg Ni Ni Mg Mg Ni Zn, Cm, ×8, 15.06, +11.5
Zn Zn Mg Mg Ni Ni Ni Ni Zn Mg Zn Mg, Cm, ×8, 15.05, +11.3
Ni Zn Mg Mg Ni Ni Ni Zn Zn Zn Mg Mg, Cm, ×8, 15.05, +11.4
Mg Zn Mg Mg Ni Ni Ni Ni Zn Mg Zn Zn, P3m1, ×4, 15.06, +11.1
Zn Zn Mg Mg Ni Zn Ni Ni Zn Ni Mg Mg, Cm, ×8, 15.05, +11.6
Ni Zn Mg Mg Ni Ni Ni Mg Mg Zn Zn Zn, Cm, ×8, 15.05, +11.5
Ni Ni Mg Zn Zn Ni Zn Zn Mg Mg Ni Mg, Cm, ×8, 15.05, +11.4
Mg Ni Zn Mg Ni Zn Ni Zn Zn Ni Mg Mg, Cm, ×8, 15.06, +11.6
Mg Mg Mg Mg Ni Ni Ni Zn Zn Zn Ni Zn, Cm, ×8, 15.06, +11.4
Ni Mg Mg Mg Ni Zn Ni Zn Mg Zn Ni Zn, Cm, ×8, 15.05, +11.6
Ni Ni Zn Zn Zn Mg Ni Zn Mg Ni Mg Mg, Cm, ×8, 15.05, +11.5
Mg Zn Mg Mg Ni Ni Ni Ni Zn Zn Mg Zn, C2/m, ×4, 15.06, +11.2
Ni Mg Mg Zn Zn Zn Ni Ni Mg Zn Ni Mg, Cm, ×8, 15.05, +11.5
Ni Zn Zn Zn Zn Mg Mg Ni Mg Ni Ni Mg, Cm, ×8, 15.06, +11.4
Ni Mg Zn Zn Ni Zn Mg Zn Mg Ni Ni Mg, Cm, ×8, 15.05, +11.4
Ni Ni Mg Mg Zn Zn Ni Ni Mg Zn Mg Zn, Cm, ×8, 15.05, +11.5
Ni Zn Mg Zn Mg Zn Ni Ni Mg Zn Ni Mg, Cm, ×8, 15.05, +11.6
Mg Zn Mg Mg Zn Ni Ni Ni Mg Ni Zn Zn, Cm, ×8, 15.05, +11.4
Ni Ni Mg Mg Zn Ni Zn Zn Mg Zn Ni Mg, Cm, ×8, 15.04, +11.6
Ni Ni Zn Zn Mg Ni Mg Zn Mg Ni Zn Mg, Cm, ×8, 15.06, +11.5
Mg Ni Mg Mg Mg Ni Ni Ni Zn Zn Zn Zn, Cm, ×8, 15.06, +11.4
Zn Ni Zn Mg Ni Zn Mg Ni Zn Ni Mg Mg, Cm, ×8, 15.06, +11.6
Ni Zn Mg Mg Mg Ni Ni Ni Zn Mg Zn Zn, Cm, ×8, 15.05, +11.5
Mg Ni Zn Zn Ni Zn Zn Mg Mg Ni Ni Mg, Cm, ×8, 15.05, +11.5
Ni Ni Mg Zn Ni Zn Mg Zn Zn Mg Ni Mg, Cm, ×8, 15.06, +11.6
Ni Ni Zn Zn Zn Mg Ni Mg Mg Zn Ni Mg, Cm, ×8, 15.06, +11.4
Ni Zn Mg Zn Mg Mg Ni Ni Mg Zn Ni Zn, Cm, ×8, 15.06, +11.6
Mg Mg Mg Mg Ni Ni Ni Ni Zn Zn Zn Zn, C2/m, ×4, 15.06, +11.1
Ni Zn Mg Mg Ni Zn Ni Ni Zn Mg Zn Mg, Cm, ×8, 15.05, +11.6
Ni Ni Mg Zn Zn Ni Mg Zn Mg Zn Ni Mg, Cm, ×8, 15.05, +11.4
Ni Ni Mg Zn Zn Mg Ni Ni Mg Zn Zn Mg, Cm, ×8, 15.05, +11.5
Ni Ni Zn Mg Zn Ni Mg Zn Mg Ni Zn Mg, Cm, ×8, 15.05, +11.5
Ni Ni Zn Zn Mg Ni Zn Zn Mg Mg Ni Mg, Cm, ×8, 15.05, +11.5
Ni Zn Mg Mg Ni Ni Ni Mg Zn Zn Zn Mg, Cm, ×8, 15.05, +11.4
Ni Ni Zn Mg Zn Zn Zn Ni Mg Ni Mg Mg, Cm, ×8, 15.05, +11.4
Ni Mg Mg Zn Zn Ni Ni Zn Mg Zn Ni Mg, Cm, ×8, 15.05, +11.5
Mg Ni Zn Zn Zn Mg Zn Ni Mg Ni Ni Mg, Cm, ×8, 15.05, +11.5
Ni Mg Mg Mg Ni Zn Ni Zn Zn Zn Ni Mg, Cm, ×8, 15.05, +11.5
Zn Ni Mg Mg Mg Ni Ni Zn Mg Zn Ni Zn, Cm, ×8, 15.05, +11.6
Zn Zn Mg Mg Ni Ni Ni Mg Mg Ni Zn Zn, Cm, ×8, 15.05, +11.6
Zn Zn Mg Mg Ni Mg Ni Ni Zn Mg Ni Zn, Cm, ×8, 15.05, +11.5
Zn Mg Mg Zn Ni Ni Ni Mg Zn Zn Ni Mg, Cm, ×8, 15.06, +11.6
Ni Ni Zn Mg Mg Zn Ni Mg Mg Ni Zn Zn, Cm, ×8, 15.05, +11.6
Zn Ni Zn Mg Zn Zn Mg Ni Mg Ni Ni Mg, Cm, ×8, 15.05, +11.5
Ni Ni Zn Mg Zn Mg Ni Ni Mg Zn Zn Mg, Cm, ×8, 15.05, +11.5
Mg Zn Mg Mg Ni Ni Zn Ni Zn Ni Zn Mg, Cm, ×8, 15.05, +11.3
Ni Zn Zn Mg Zn Ni Ni Mg Mg Ni Zn Mg, Cm, ×8, 15.05, +11.6
Zn Ni Mg Mg Ni Ni Zn Zn Zn Ni Mg Mg, Cm, ×8, 15.05, +11.5
Ni Mg Zn Mg Zn Zn Zn Ni Mg Ni Ni Mg, Cm, ×8, 15.05, +11.6
Mg Zn Mg Mg Ni Zn Ni Ni Mg Ni Zn Zn, Cm, ×8, 15.05, +11.5
Zn Zn Mg Mg Ni Zn Ni Ni Mg Ni Zn Mg, Cm, ×8, 15.04, +11.6
Mg Ni Mg Mg Ni Zn Ni Ni Zn Zn Mg Zn, Cm, ×8, 15.06, +11.4
Ni Zn Mg Mg Ni Ni Zn Ni Mg Zn Mg Zn, Cm, ×8, 15.05, +11.6
Zn Ni Mg Mg Ni Zn Zn Ni Mg Ni Zn Mg, C2/m, ×4, 15.05, +11.5
Ni Zn Mg Mg Zn Ni Ni Mg Mg Ni Zn Zn, Cm, ×8, 15.05, +11.6
Ni Ni Zn Mg Zn Mg Zn Zn Mg Ni Ni Mg, Cm, ×8, 15.05, +11.3
Zn Zn Mg Zn Mg Ni Ni Ni Mg Mg Ni Zn, Cm, ×8, 15.06, +11.5
Zn Ni Mg Zn Mg Zn Ni Zn Mg Ni Ni Mg, Cm, ×8, 15.05, +11.4
Zn Ni Mg Zn Ni Ni Zn Mg Mg Zn Ni Mg, Cm, ×8, 15.05, +11.6
Zn Ni Zn Mg Ni Mg Zn Ni Zn Ni Mg Mg, Cm, ×8, 15.06, +11.6
Ni Mg Mg Zn Zn Ni Zn Ni Mg Zn Ni Mg, Cm, ×8, 15.05, +11.6
Zn Zn Mg Mg Ni Ni Zn Ni Zn Ni Mg Mg, Cm, ×8, 15.05, +11.4
Ni Ni Zn Mg Zn Mg Ni Ni Mg Zn Mg Zn, Cm, ×8, 15.06, +11.5
Ni Ni Mg Zn Ni Zn Zn Zn Mg Mg Ni Mg, Cm, ×8, 15.05, +11.4
Ni Zn Mg Mg Zn Zn Ni Ni Mg Ni Mg Zn, Cm, ×8, 15.05, +11.6
Zn Mg Mg Mg Ni Zn Ni Ni Zn Mg Ni Zn, Cm, ×8, 15.06, +11.4
Ni Ni Zn Zn Ni Zn Mg Mg Mg Ni Zn Mg, Cm, ×8, 15.06, +11.4
Zn Ni Mg Mg Ni Zn Ni Ni Zn Mg Zn Mg, Cm, ×8, 15.05, +11.5
Zn Zn Mg Mg Ni Ni Ni Ni Mg Zn Zn Mg, P-3m1, ×2, 15.04, +11.5
Mg Zn Mg Mg Ni Ni Ni Zn Zn Ni Zn Mg, Cm, ×8, 15.05, +11.4
Ni Zn Mg Zn Mg Ni Zn Zn Mg Ni Ni Mg, Cm, ×8, 15.05, +11.4
Mg Ni Zn Mg Ni Ni Mg Zn Zn Zn Ni Mg, Cm, ×8, 15.06, +11.5
Ni Mg Mg Mg Zn Zn Ni Ni Mg Ni Zn Zn, Cm, ×8, 15.05, +11.5
Mg Zn Mg Zn Ni Ni Ni Mg Zn Zn Ni Mg, Cm, ×8, 15.06, +11.6
Zn Ni Zn Zn Zn Mg Mg Ni Mg Ni Ni Mg, Cm, ×8, 15.06, +11.5
Ni Zn Mg Zn Zn Ni Zn Ni Mg Mg Ni Mg, Cm, ×8, 15.05, +11.5
Mg Ni Zn Mg Ni Zn Zn Mg Zn Ni Ni Mg, Cm, ×8, 15.06, +11.6
Mg Zn Mg Mg Ni Zn Ni Ni Zn Ni Zn Mg, Cm, ×8, 15.05, +11.5
Zn Ni Mg Mg Ni Ni Ni Zn Zn Mg Zn Mg, Cm, ×8, 15.05, +11.5
Ni Ni Mg Zn Zn Zn Mg Ni Mg Mg Ni Zn, Cm, ×8, 15.06, +11.6
Zn Mg Mg Mg Ni Zn Zn Ni Zn Ni Ni Mg, Cm, ×8, 15.05, +11.5
Ni Mg Mg Mg Ni Zn Ni Ni Zn Zn Mg Zn, Cm, ×8, 15.06, +11.4
Mg Zn Mg Mg Zn Ni Zn Ni Zn Ni Ni Mg, Cm, ×8, 15.05, +11.5
Ni Ni Mg Mg Ni Zn Zn Ni Mg Zn Zn Mg, Imm2, ×4, 15.04, +11.6
Ni Zn Zn Mg Zn Ni Mg Zn Mg Ni Ni Mg, Cm, ×8, 15.05, +11.4
Ni Mg Zn Zn Zn Zn Mg Ni Mg Ni Ni Mg, Cm, ×8, 15.06, +11.5
Mg Ni Zn Mg Mg Ni Ni Ni Mg Zn Zn Zn, Cm, ×8, 15.06, +11.5
Ni Mg Zn Mg Zn Ni Zn Zn Mg Ni Ni Mg, Cm, ×8, 15.05, +11.6
Zn Zn Mg Mg Zn Ni Ni Ni Mg Mg Ni Zn, Cm, ×8, 15.05, +11.5
Ni Zn Mg Mg Zn Ni Ni Mg Zn Zn Ni Mg, Cm, ×8, 15.05, +11.6
Ni Zn Mg Mg Ni Ni Ni Zn Zn Mg Mg Zn, Cm, ×8, 15.06, +11.3
Zn Ni Mg Mg Ni Zn Zn Zn Mg Ni Ni Mg, Cm, ×8, 15.04, +11.5
Zn Zn Mg Mg Ni Ni Zn Ni Mg Mg Ni Zn, Cm, ×8, 15.05, +11.4

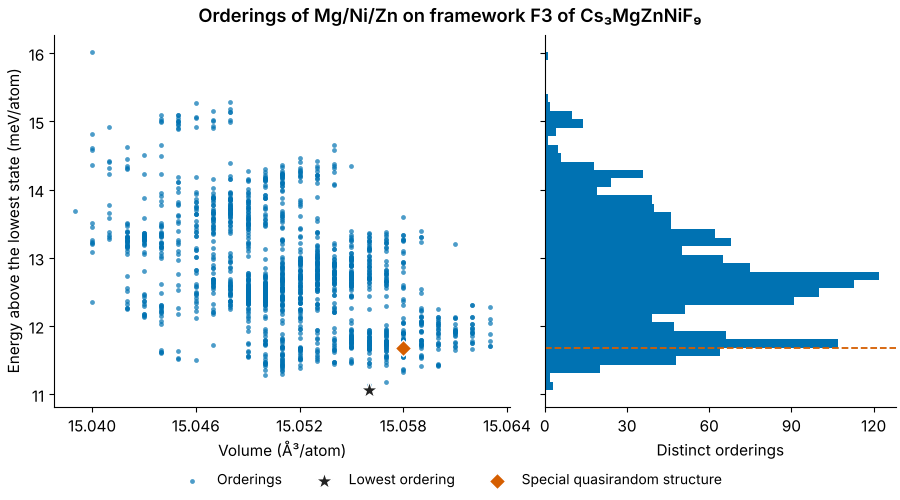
A sample of 1,505 orderings of Mg/Ni/Zn in the 60-atom cell of framework F3, weighted towards low energies, lies from +11.1 to +16.0 meV/atom once relaxed. The special quasirandom structure lies at +11.7.
